# Thermoelectric transport: Yb5Tl3F24, polymorph F1

The bands are VASP's, in r²SCAN, with a Hubbard U where the polymorph has one.

The nominal charges in Yb5Tl3F24 are Yb +3, Tl +3 and F -1.

## Thermoelectric transport in Yb5Tl3F24 (F1)

The values are means over the orderings S521 (19%), S6 (42%) and F1-3 (20%), by the shares that they stand for at 300 K. The other 19% of the polymorph is left out, and may differ. Each is treated as a perfect crystal, so the scattering by disorder among them is left out. The bands, and any rates of scattering, are those of the calculation of the carriers.

## Ordering S521

### From the bands alone

The Seebeck coefficient S is the mean entropy that a carrier takes with it, over its charge. It depends on how the time between collisions changes with energy, and not on its size, so with few carriers, all of one kind, the bands nearly settle it. Rigid bands are filled to each doping. Two simple models show how much it hangs on the scattering: one time for all carriers, and a rate in proportion to the density of states, as sound waves give. σ/τ is the conductivity for each second of that one time. A mean S is tr(σS)/tr σ, in which each direction counts by its conductivity, so off-diagonal terms can put it outside the three entries shown. The second model's rate can turn the sign of S, which is that model's doing and no prediction. Where heat excites about as many carriers as the doping gives, electrons and holes cancel in S, which then hangs on the gap and on the ratio of their times.

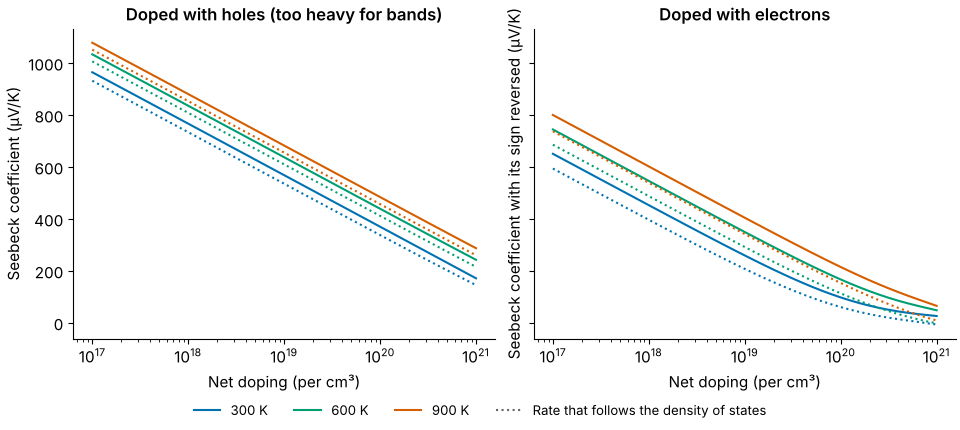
The Seebeck coefficient of ordering S521 of Yb5Tl3F24 (F1) from its bands alone, for grains side by side. Solid lines give every carrier the same time between collisions, and dotted ones a rate of scattering in proportion to the density of states. Where the carriers are too heavy for bands, the values are only formal.

With holes, which are too heavy for band transport, so that these are formal values, BoltzTraP2's sums give the following, with S in μV/K:

| T (K) | Net doping per cm³ | Fermi level into the band (eV) | S xx | S yy | S zz | Mean S | Mean S in the second model | σ/τ (S/(m s)) |
| --- | --- | --- | --- | --- | --- | --- | --- | --- |
| 300 | 10¹⁷ | −0.244 | +962 | +988 | +958 | +965 | +932 | 1.46×10¹⁴ |
| 300 | 3×10¹⁷ | −0.215 | +868 | +894 | +864 | +870 | +837 | 4.38×10¹⁴ |
| 300 | 10¹⁸ | −0.184 | +764 | +791 | +760 | +767 | +734 | 1.46×10¹⁵ |
| 300 | 3×10¹⁸ | −0.156 | +670 | +696 | +665 | +672 | +639 | 4.38×10¹⁵ |
| 300 | 10¹⁹ | −0.124 | +566 | +592 | +561 | +568 | +535 | 1.46×10¹⁶ |
| 300 | 3×10¹⁹ | −0.096 | +472 | +498 | +467 | +474 | +441 | 4.36×10¹⁶ |
| 300 | 10²⁰ | −0.064 | +368 | +394 | +363 | +370 | +338 | 1.44×10¹⁷ |
| 300 | 3×10²⁰ | −0.035 | +275 | +300 | +268 | +275 | +245 | 4.19×10¹⁷ |
| 300 | 10²¹ | +0.001 | +176 | +198 | +164 | +171 | +145 | 1.26×10¹⁸ |
| 600 | 10¹⁷ | −0.540 | +1066 | +1080 | +1021 | +1034 | +1006 | 8.19×10¹³ |
| 600 | 3×10¹⁷ | −0.483 | +972 | +986 | +926 | +939 | +912 | 2.46×10¹⁴ |
| 600 | 10¹⁸ | −0.421 | +869 | +883 | +823 | +836 | +808 | 8.18×10¹⁴ |
| 600 | 3×10¹⁸ | −0.364 | +774 | +788 | +728 | +741 | +714 | 2.46×10¹⁵ |
| 600 | 10¹⁹ | −0.302 | +670 | +685 | +624 | +637 | +610 | 8.18×10¹⁵ |
| 600 | 3×10¹⁹ | −0.245 | +576 | +590 | +530 | +543 | +515 | 2.45×10¹⁶ |
| 600 | 10²⁰ | −0.182 | +473 | +487 | +426 | +439 | +412 | 8.12×10¹⁶ |
| 600 | 3×10²⁰ | −0.124 | +379 | +393 | +331 | +345 | +317 | 2.40×10¹⁷ |
| 600 | 10²¹ | −0.058 | +279 | +292 | +228 | +242 | +215 | 7.55×10¹⁷ |
| 900 | 10¹⁷ | −0.854 | +1115 | +1126 | +1061 | +1078 | +1051 | 5.74×10¹³ |
| 900 | 3×10¹⁷ | −0.769 | +1021 | +1032 | +967 | +984 | +957 | 1.72×10¹⁴ |
| 900 | 10¹⁸ | −0.676 | +918 | +929 | +863 | +881 | +854 | 5.74×10¹⁴ |
| 900 | 3×10¹⁸ | −0.590 | +824 | +834 | +769 | +786 | +759 | 1.72×10¹⁵ |
| 900 | 10¹⁹ | −0.497 | +720 | +730 | +665 | +682 | +655 | 5.74×10¹⁵ |
| 900 | 3×10¹⁹ | −0.412 | +625 | +636 | +570 | +588 | +561 | 1.72×10¹⁶ |
| 900 | 10²⁰ | −0.318 | +522 | +532 | +467 | +484 | +457 | 5.71×10¹⁶ |
| 900 | 3×10²⁰ | −0.232 | +428 | +438 | +372 | +390 | +362 | 1.70×10¹⁷ |
| 900 | 10²¹ | −0.135 | +325 | +335 | +269 | +287 | +260 | 5.46×10¹⁷ |

With four different tenths of the k-points left out of the fit, the mean S at 300 K and 10¹⁹ holes per cm³ is +568.2, +567.2, +567.3 and +567.4.

With electrons, BoltzTraP2's sums give the following, with S in μV/K:

| T (K) | Net doping per cm³ | Fermi level into the band (eV) | S xx | S yy | S zz | Mean S | Mean S in the second model | σ/τ (S/(m s)) |
| --- | --- | --- | --- | --- | --- | --- | --- | --- |
| 300 | 10¹⁷ | −0.129 | −652 | −648 | −650 | −651 | −594 | 3.71×10¹⁵ |
| 300 | 3×10¹⁷ | −0.101 | −558 | −554 | −556 | −556 | −499 | 1.11×10¹⁶ |
| 300 | 10¹⁸ | −0.069 | −454 | −450 | −452 | −453 | −396 | 3.71×10¹⁶ |
| 300 | 3×10¹⁸ | −0.040 | −361 | −357 | −359 | −359 | −304 | 1.11×10¹⁷ |
| 300 | 10¹⁹ | −0.005 | −261 | −257 | −259 | −259 | −207 | 3.68×10¹⁷ |
| 300 | 3×10¹⁹ | +0.034 | −176 | −172 | −174 | −174 | −128 | 1.08×10¹⁸ |
| 300 | 10²⁰ | +0.098 | −100 | −94 | −97 | −97 | −60 | 3.43×10¹⁸ |
| 300 | 3×10²⁰ | +0.199 | −54 | −47 | −51 | −51 | −21 | 9.13×10¹⁸ |
| 300 | 10²¹ | +0.380 | −34 | −9 | −22 | −26 | +7 | 2.24×10¹⁹ |
| 600 | 10¹⁷ | −0.318 | −749 | −738 | −743 | −744 | −686 | 3.39×10¹⁵ |
| 600 | 3×10¹⁷ | −0.261 | −654 | −643 | −649 | −650 | −591 | 1.02×10¹⁶ |
| 600 | 10¹⁸ | −0.198 | −551 | −540 | −545 | −546 | −488 | 3.39×10¹⁶ |
| 600 | 3×10¹⁸ | −0.141 | −456 | −445 | −451 | −452 | −393 | 1.02×10¹⁷ |
| 600 | 10¹⁹ | −0.076 | −354 | −343 | −348 | −349 | −292 | 3.37×10¹⁷ |
| 600 | 3×10¹⁹ | −0.013 | −263 | −252 | −257 | −259 | −202 | 9.98×10¹⁷ |
| 600 | 10²⁰ | +0.072 | −172 | −158 | −165 | −167 | −113 | 3.19×10¹⁸ |
| 600 | 3×10²⁰ | +0.182 | −106 | −87 | −96 | −99 | −47 | 8.60×10¹⁸ |
| 600 | 10²¹ | +0.366 | −63 | −19 | −38 | −48 | +2 | 2.13×10¹⁹ |
| 900 | 10¹⁷ | −0.531 | −809 | −787 | −797 | −800 | −737 | 3.04×10¹⁵ |
| 900 | 3×10¹⁷ | −0.446 | −715 | −692 | −702 | −705 | −642 | 9.11×10¹⁵ |
| 900 | 10¹⁸ | −0.353 | −611 | −588 | −599 | −602 | −539 | 3.03×10¹⁶ |
| 900 | 3×10¹⁸ | −0.267 | −517 | −494 | −504 | −507 | −444 | 9.09×10¹⁶ |
| 900 | 10¹⁹ | −0.172 | −414 | −391 | −401 | −404 | −342 | 3.02×10¹⁷ |
| 900 | 3×10¹⁹ | −0.082 | −321 | −298 | −308 | −312 | −249 | 8.96×10¹⁷ |
| 900 | 10²⁰ | +0.028 | −225 | −199 | −211 | −215 | −153 | 2.88×10¹⁸ |
| 900 | 3×10²⁰ | +0.154 | −149 | −116 | −130 | −136 | −75 | 7.82×10¹⁸ |
| 900 | 10²¹ | +0.346 | −83 | −31 | −51 | −65 | −9 | 1.95×10¹⁹ |

With four different tenths of the k-points left out of the fit, the mean S at 300 K and 10¹⁹ electrons per cm³ is −259.1, −259.1, −259.1 and −259.0.

## Ordering S6

### From the bands alone

The Seebeck coefficient S is the mean entropy that a carrier takes with it, over its charge. It depends on how the time between collisions changes with energy, and not on its size, so with few carriers, all of one kind, the bands nearly settle it. Rigid bands are filled to each doping. Two simple models show how much it hangs on the scattering: one time for all carriers, and a rate in proportion to the density of states, as sound waves give. σ/τ is the conductivity for each second of that one time. A mean S is tr(σS)/tr σ, in which each direction counts by its conductivity, so off-diagonal terms can put it outside the three entries shown. The second model's rate can turn the sign of S, which is that model's doing and no prediction. Where heat excites about as many carriers as the doping gives, electrons and holes cancel in S, which then hangs on the gap and on the ratio of their times.

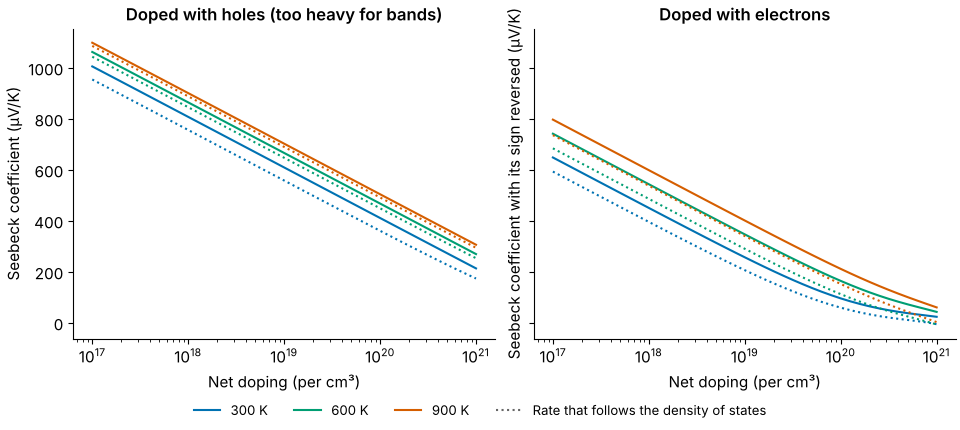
The Seebeck coefficient of ordering S6 of Yb5Tl3F24 (F1) from its bands alone, for grains side by side. Solid lines give every carrier the same time between collisions, and dotted ones a rate of scattering in proportion to the density of states. Where the carriers are too heavy for bands, the values are only formal.

With holes, which are too heavy for band transport, so that these are formal values, BoltzTraP2's sums give the following, with S in μV/K:

| T (K) | Net doping per cm³ | Fermi level into the band (eV) | S xx | S yy | S zz | Mean S | Mean S in the second model | σ/τ (S/(m s)) |
| --- | --- | --- | --- | --- | --- | --- | --- | --- |
| 300 | 10¹⁷ | −0.251 | +1018 | +998 | +1015 | +1006 | +954 | 1.16×10¹⁴ |
| 300 | 3×10¹⁷ | −0.223 | +924 | +903 | +921 | +911 | +860 | 3.49×10¹⁴ |
| 300 | 10¹⁸ | −0.192 | +821 | +799 | +818 | +808 | +756 | 1.16×10¹⁵ |
| 300 | 3×10¹⁸ | −0.163 | +726 | +705 | +723 | +713 | +662 | 3.49×10¹⁵ |
| 300 | 10¹⁹ | −0.132 | +622 | +601 | +619 | +609 | +558 | 1.16×10¹⁶ |
| 300 | 3×10¹⁹ | −0.104 | +528 | +506 | +525 | +515 | +464 | 3.48×10¹⁶ |
| 300 | 10²⁰ | −0.072 | +424 | +403 | +422 | +411 | +361 | 1.15×10¹⁷ |
| 300 | 3×10²⁰ | −0.043 | +329 | +308 | +329 | +317 | +269 | 3.39×10¹⁷ |
| 300 | 10²¹ | −0.009 | +225 | +204 | +231 | +213 | +174 | 1.06×10¹⁸ |
| 600 | 10¹⁷ | −0.557 | +1071 | +1050 | +1096 | +1062 | +1044 | 6.64×10¹³ |
| 600 | 3×10¹⁷ | −0.500 | +977 | +956 | +1002 | +968 | +949 | 1.99×10¹⁴ |
| 600 | 10¹⁸ | −0.438 | +874 | +852 | +899 | +865 | +846 | 6.64×10¹⁴ |
| 600 | 3×10¹⁸ | −0.381 | +779 | +757 | +804 | +770 | +751 | 1.99×10¹⁵ |
| 600 | 10¹⁹ | −0.319 | +675 | +654 | +701 | +666 | +647 | 6.64×10¹⁵ |
| 600 | 3×10¹⁹ | −0.262 | +581 | +559 | +606 | +572 | +553 | 1.99×10¹⁶ |
| 600 | 10²⁰ | −0.200 | +477 | +455 | +503 | +468 | +449 | 6.61×10¹⁶ |
| 600 | 3×10²⁰ | −0.142 | +382 | +360 | +408 | +373 | +355 | 1.96×10¹⁷ |
| 600 | 10²¹ | −0.077 | +278 | +256 | +306 | +269 | +253 | 6.30×10¹⁷ |
| 900 | 10¹⁷ | −0.877 | +1105 | +1085 | +1134 | +1099 | +1086 | 4.79×10¹³ |
| 900 | 3×10¹⁷ | −0.792 | +1011 | +991 | +1040 | +1004 | +992 | 1.44×10¹⁴ |
| 900 | 10¹⁸ | −0.698 | +908 | +887 | +937 | +901 | +888 | 4.79×10¹⁴ |
| 900 | 3×10¹⁸ | −0.613 | +813 | +792 | +843 | +806 | +794 | 1.44×10¹⁵ |
| 900 | 10¹⁹ | −0.520 | +710 | +689 | +739 | +703 | +690 | 4.79×10¹⁵ |
| 900 | 3×10¹⁹ | −0.435 | +615 | +594 | +644 | +608 | +595 | 1.43×10¹⁶ |
| 900 | 10²⁰ | −0.341 | +511 | +490 | +541 | +504 | +492 | 4.77×10¹⁶ |
| 900 | 3×10²⁰ | −0.255 | +417 | +396 | +446 | +410 | +397 | 1.42×10¹⁷ |
| 900 | 10²¹ | −0.159 | +313 | +292 | +343 | +306 | +294 | 4.62×10¹⁷ |

With four different tenths of the k-points left out of the fit, the mean S at 300 K and 10¹⁹ holes per cm³ is +609.2, +608.6, +608.6 and +609.1.

With electrons, BoltzTraP2's sums give the following, with S in μV/K:

| T (K) | Net doping per cm³ | Fermi level into the band (eV) | S xx | S yy | S zz | Mean S | Mean S in the second model | σ/τ (S/(m s)) |
| --- | --- | --- | --- | --- | --- | --- | --- | --- |
| 300 | 10¹⁷ | −0.129 | −648 | −650 | −646 | −648 | −593 | 3.78×10¹⁵ |
| 300 | 3×10¹⁷ | −0.101 | −554 | −556 | −552 | −554 | −499 | 1.13×10¹⁶ |
| 300 | 10¹⁸ | −0.069 | −450 | −452 | −448 | −451 | −396 | 3.78×10¹⁶ |
| 300 | 3×10¹⁸ | −0.040 | −357 | −359 | −355 | −357 | −303 | 1.13×10¹⁷ |
| 300 | 10¹⁹ | −0.005 | −257 | −259 | −255 | −257 | −206 | 3.75×10¹⁷ |
| 300 | 3×10¹⁹ | +0.035 | −172 | −174 | −169 | −172 | −127 | 1.11×10¹⁸ |
| 300 | 10²⁰ | +0.099 | −96 | −98 | −93 | −96 | −59 | 3.51×10¹⁸ |
| 300 | 3×10²⁰ | +0.202 | −51 | −54 | −46 | −51 | −22 | 9.35×10¹⁸ |
| 300 | 10²¹ | +0.393 | −25 | −28 | −11 | −23 | +6 | 2.35×10¹⁹ |
| 600 | 10¹⁷ | −0.317 | −742 | −746 | −735 | −742 | −684 | 3.48×10¹⁵ |
| 600 | 3×10¹⁷ | −0.260 | −647 | −651 | −641 | −647 | −590 | 1.04×10¹⁶ |
| 600 | 10¹⁸ | −0.198 | −544 | −548 | −537 | −544 | −486 | 3.47×10¹⁶ |
| 600 | 3×10¹⁸ | −0.140 | −449 | −453 | −443 | −449 | −392 | 1.04×10¹⁷ |
| 600 | 10¹⁹ | −0.075 | −347 | −351 | −340 | −347 | −290 | 3.45×10¹⁷ |
| 600 | 3×10¹⁹ | −0.011 | −256 | −260 | −249 | −256 | −201 | 1.02×10¹⁸ |
| 600 | 10²⁰ | +0.074 | −165 | −169 | −157 | −164 | −112 | 3.28×10¹⁸ |
| 600 | 3×10²⁰ | +0.187 | −97 | −103 | −86 | −97 | −48 | 8.87×10¹⁸ |
| 600 | 10²¹ | +0.376 | −44 | −52 | −19 | −43 | +7 | 2.18×10¹⁹ |
| 900 | 10¹⁷ | −0.530 | −797 | −804 | −785 | −797 | −736 | 3.11×10¹⁵ |
| 900 | 3×10¹⁷ | −0.445 | −703 | −710 | −690 | −702 | −641 | 9.33×10¹⁵ |
| 900 | 10¹⁸ | −0.351 | −599 | −606 | −586 | −599 | −538 | 3.11×10¹⁶ |
| 900 | 3×10¹⁸ | −0.265 | −505 | −511 | −492 | −504 | −443 | 9.32×10¹⁶ |
| 900 | 10¹⁹ | −0.170 | −402 | −408 | −389 | −401 | −340 | 3.09×10¹⁷ |
| 900 | 3×10¹⁹ | −0.080 | −309 | −316 | −296 | −309 | −248 | 9.18×10¹⁷ |
| 900 | 10²⁰ | +0.030 | −212 | −219 | −198 | −211 | −152 | 2.95×10¹⁸ |
| 900 | 3×10²⁰ | +0.157 | −133 | −142 | −115 | −133 | −75 | 7.97×10¹⁸ |
| 900 | 10²¹ | +0.346 | −61 | −72 | −32 | −60 | −3 | 1.91×10¹⁹ |

With four different tenths of the k-points left out of the fit, the mean S at 300 K and 10¹⁹ electrons per cm³ is −256.8, −256.9, −256.9 and −256.8.

## Ordering F1-3

### From the bands alone

The Seebeck coefficient S is the mean entropy that a carrier takes with it, over its charge. It depends on how the time between collisions changes with energy, and not on its size, so with few carriers, all of one kind, the bands nearly settle it. Rigid bands are filled to each doping. Two simple models show how much it hangs on the scattering: one time for all carriers, and a rate in proportion to the density of states, as sound waves give. σ/τ is the conductivity for each second of that one time. A mean S is tr(σS)/tr σ, in which each direction counts by its conductivity, so off-diagonal terms can put it outside the three entries shown. The second model's rate can turn the sign of S, which is that model's doing and no prediction. Where heat excites about as many carriers as the doping gives, electrons and holes cancel in S, which then hangs on the gap and on the ratio of their times.

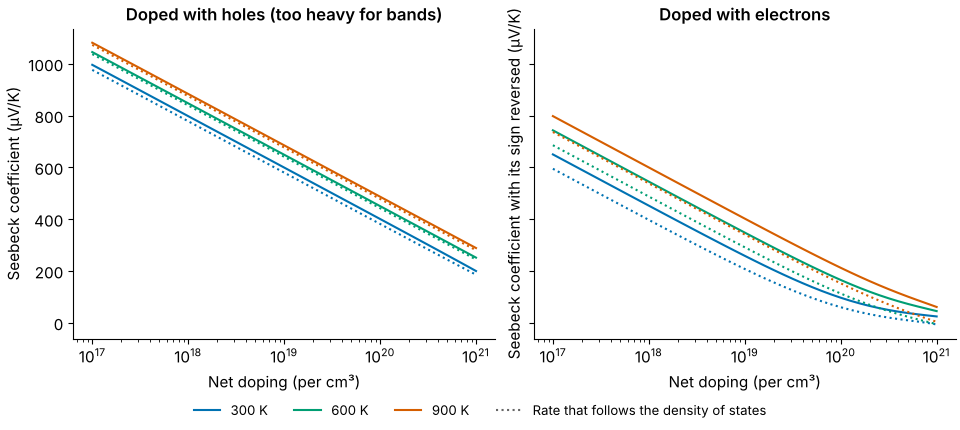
The Seebeck coefficient of ordering F1-3 of Yb5Tl3F24 (F1) from its bands alone, for grains side by side. Solid lines give every carrier the same time between collisions, and dotted ones a rate of scattering in proportion to the density of states. Where the carriers are too heavy for bands, the values are only formal.

With holes, which are too heavy for band transport, so that these are formal values, BoltzTraP2's sums give the following, with S in μV/K:

| T (K) | Net doping per cm³ | Fermi level into the band (eV) | S xx | S yy | S zz | Mean S | Mean S in the second model | σ/τ (S/(m s)) |
| --- | --- | --- | --- | --- | --- | --- | --- | --- |
| 300 | 10¹⁷ | −0.257 | +1031 | +1018 | +988 | +996 | +976 | 1.36×10¹⁴ |
| 300 | 3×10¹⁷ | −0.229 | +937 | +924 | +893 | +901 | +882 | 4.08×10¹⁴ |
| 300 | 10¹⁸ | −0.198 | +834 | +820 | +790 | +798 | +778 | 1.36×10¹⁵ |
| 300 | 3×10¹⁸ | −0.169 | +739 | +726 | +695 | +703 | +683 | 4.08×10¹⁵ |
| 300 | 10¹⁹ | −0.138 | +636 | +622 | +591 | +599 | +580 | 1.36×10¹⁶ |
| 300 | 3×10¹⁹ | −0.110 | +541 | +527 | +497 | +505 | +485 | 4.07×10¹⁶ |
| 300 | 10²⁰ | −0.078 | +437 | +423 | +393 | +401 | +381 | 1.35×10¹⁷ |
| 300 | 3×10²⁰ | −0.049 | +343 | +328 | +297 | +305 | +287 | 3.97×10¹⁷ |
| 300 | 10²¹ | −0.015 | +241 | +223 | +191 | +200 | +185 | 1.24×10¹⁸ |
| 600 | 10¹⁷ | −0.560 | +1109 | +1080 | +1030 | +1045 | +1037 | 7.72×10¹³ |
| 600 | 3×10¹⁷ | −0.503 | +1016 | +987 | +936 | +951 | +943 | 2.31×10¹⁴ |
| 600 | 10¹⁸ | −0.441 | +913 | +883 | +832 | +847 | +839 | 7.71×10¹⁴ |
| 600 | 3×10¹⁸ | −0.384 | +818 | +789 | +738 | +752 | +744 | 2.31×10¹⁵ |
| 600 | 10¹⁹ | −0.321 | +714 | +685 | +634 | +649 | +641 | 7.71×10¹⁵ |
| 600 | 3×10¹⁹ | −0.265 | +620 | +590 | +539 | +554 | +546 | 2.31×10¹⁶ |
| 600 | 10²⁰ | −0.202 | +516 | +487 | +435 | +450 | +442 | 7.66×10¹⁶ |
| 600 | 3×10²⁰ | −0.144 | +422 | +392 | +340 | +355 | +348 | 2.27×10¹⁷ |
| 600 | 10²¹ | −0.079 | +319 | +289 | +235 | +251 | +244 | 7.23×10¹⁷ |
| 900 | 10¹⁷ | −0.876 | +1142 | +1120 | +1063 | +1081 | +1073 | 5.37×10¹³ |
| 900 | 3×10¹⁷ | −0.791 | +1048 | +1026 | +969 | +987 | +979 | 1.61×10¹⁴ |
| 900 | 10¹⁸ | −0.698 | +945 | +923 | +865 | +883 | +875 | 5.37×10¹⁴ |
| 900 | 3×10¹⁸ | −0.613 | +851 | +828 | +770 | +789 | +780 | 1.61×10¹⁵ |
| 900 | 10¹⁹ | −0.519 | +747 | +725 | +667 | +685 | +677 | 5.36×10¹⁵ |
| 900 | 3×10¹⁹ | −0.434 | +652 | +630 | +572 | +590 | +582 | 1.61×10¹⁶ |
| 900 | 10²⁰ | −0.340 | +549 | +526 | +468 | +487 | +478 | 5.34×10¹⁶ |
| 900 | 3×10²⁰ | −0.254 | +454 | +432 | +373 | +392 | +384 | 1.59×10¹⁷ |
| 900 | 10²¹ | −0.158 | +350 | +328 | +269 | +288 | +280 | 5.13×10¹⁷ |

With four different tenths of the k-points left out of the fit, the mean S at 300 K and 10¹⁹ holes per cm³ is +598.2, +598.6, +598.7 and +598.7.

With electrons, BoltzTraP2's sums give the following, with S in μV/K:

| T (K) | Net doping per cm³ | Fermi level into the band (eV) | S xx | S yy | S zz | Mean S | Mean S in the second model | σ/τ (S/(m s)) |
| --- | --- | --- | --- | --- | --- | --- | --- | --- |
| 300 | 10¹⁷ | −0.130 | −651 | −649 | −650 | −650 | −594 | 3.70×10¹⁵ |
| 300 | 3×10¹⁷ | −0.101 | −557 | −554 | −555 | −555 | −500 | 1.11×10¹⁶ |
| 300 | 10¹⁸ | −0.070 | −453 | −451 | −452 | −452 | −397 | 3.70×10¹⁶ |
| 300 | 3×10¹⁸ | −0.040 | −360 | −357 | −358 | −358 | −305 | 1.11×10¹⁷ |
| 300 | 10¹⁹ | −0.005 | −260 | −257 | −258 | −258 | −208 | 3.67×10¹⁷ |
| 300 | 3×10¹⁹ | +0.034 | −175 | −172 | −173 | −173 | −128 | 1.08×10¹⁸ |
| 300 | 10²⁰ | +0.098 | −98 | −95 | −96 | −97 | −60 | 3.42×10¹⁸ |
| 300 | 3×10²⁰ | +0.200 | −53 | −48 | −50 | −51 | −21 | 9.09×10¹⁸ |
| 300 | 10²¹ | +0.385 | −31 | −14 | −22 | −24 | +7 | 2.23×10¹⁹ |
| 600 | 10¹⁷ | −0.318 | −747 | −739 | −742 | −743 | −685 | 3.39×10¹⁵ |
| 600 | 3×10¹⁷ | −0.261 | −652 | −644 | −648 | −648 | −591 | 1.02×10¹⁶ |
| 600 | 10¹⁸ | −0.199 | −548 | −541 | −544 | −545 | −487 | 3.38×10¹⁶ |
| 600 | 3×10¹⁸ | −0.141 | −454 | −446 | −450 | −450 | −393 | 1.01×10¹⁷ |
| 600 | 10¹⁹ | −0.076 | −352 | −344 | −347 | −348 | −291 | 3.36×10¹⁷ |
| 600 | 3×10¹⁹ | −0.013 | −261 | −253 | −256 | −257 | −202 | 9.97×10¹⁷ |
| 600 | 10²⁰ | +0.072 | −170 | −160 | −164 | −165 | −113 | 3.18×10¹⁸ |
| 600 | 3×10²⁰ | +0.184 | −103 | −89 | −96 | −97 | −47 | 8.57×10¹⁸ |
| 600 | 10²¹ | +0.371 | −59 | −26 | −38 | −45 | +6 | 2.10×10¹⁹ |
| 900 | 10¹⁷ | −0.531 | −806 | −789 | −796 | −798 | −736 | 3.03×10¹⁵ |
| 900 | 3×10¹⁷ | −0.446 | −711 | −694 | −701 | −703 | −642 | 9.09×10¹⁵ |
| 900 | 10¹⁸ | −0.352 | −607 | −591 | −597 | −599 | −538 | 3.03×10¹⁶ |
| 900 | 3×10¹⁸ | −0.267 | −513 | −496 | −503 | −505 | −444 | 9.08×10¹⁶ |
| 900 | 10¹⁹ | −0.171 | −410 | −393 | −400 | −402 | −341 | 3.01×10¹⁷ |
| 900 | 3×10¹⁹ | −0.081 | −318 | −300 | −307 | −309 | −248 | 8.94×10¹⁷ |
| 900 | 10²⁰ | +0.029 | −221 | −202 | −210 | −212 | −152 | 2.87×10¹⁸ |
| 900 | 3×10²⁰ | +0.155 | −144 | −120 | −129 | −133 | −74 | 7.78×10¹⁸ |
| 900 | 10²¹ | +0.350 | −78 | −38 | −51 | −61 | −3 | 1.91×10¹⁹ |

With four different tenths of the k-points left out of the fit, the mean S at 300 K and 10¹⁹ electrons per cm³ is −258.3, −258.3, −258.3 and −258.3.

### Limits

The error bar on a Seebeck coefficient from the bands alone is its largest change when a tenth of the k-points is left out of the fit. That covers the sampling alone, and not the functional or the model. The calculation of S521's vibrations gave no static permittivity, so its carriers' coupling to them isn't given. The calculation of S6's vibrations gave no static permittivity, so its carriers' coupling to them isn't given. Spin–orbit coupling is left out of S521, S6 and F1-3, though heavy elements make up much of a band edge in the run that relaxed the cell, so that side's mass is uncertain. U − J is 4.5 eV on Yb f, as fixed by matching HSE06's moment in this compound. For S521: The moments were started parallel, which needn't be the lowest order, and the cell ended with 5.0 μB. That state is kept at every temperature. That parts the two spins' edges by 9 meV for holes and 3 meV for electrons. For S6: The moments were started parallel, which needn't be the lowest order, and the cell ended with 5.0 μB. That state is kept at every temperature. That parts the two spins' edges by 13 meV for holes and 2 meV for electrons. For F1-3: The moments were started parallel, which needn't be the lowest order, and the cell ended with 5.0 μB. That state is kept at every temperature. That parts the two spins' edges by 5 meV for holes and 2 meV for electrons. Once heat disorders the moments both spins would count alike, which can double a band's effective density of states and add up to (k/e) ln 2 to the size of its Seebeck coefficient. Spin–orbit coupling is left out, though it's strong in the open f shell of Yb. So the moments are of spin alone, and wherever f states carry the current these values may be off by far more than their error bars. Any open shell's filling is the one in which the run settled, and wasn't compared with others. No power factor is given. Moments that heat has disordered would scatter the carriers and change their bands, which this calculation leaves out. The holes are so heavy that they may hop, and the Seebeck coefficient of a band then doesn't apply. The bands are taken as rigid, and as they are at 0 K. Whether the crystal can be doped so far, or survives these temperatures, isn't decided here.
